# Thermoelectric transport: Ba5VSe4N2, polymorph S1

The bands are VASP's, in r²SCAN, with a Hubbard U where the polymorph has one.

The nominal charges in Ba5VSe4N2 are Ba +2, V +4, Se -2 and N -3.

## Thermoelectric transport in Ba5VSe4N2 (S1)

The values are those of state S1, which stands for the polymorph. The bands, and any rates of scattering, are those of the calculation of the carriers.

### From the bands alone

The Seebeck coefficient S is the mean entropy that a carrier takes with it, over its charge. It depends on how the time between collisions changes with energy, and not on its size, so with few carriers, all of one kind, the bands nearly settle it. Rigid bands are filled to each doping. Two simple models show how much it hangs on the scattering: one time for all carriers, and a rate in proportion to the density of states, as sound waves give. σ/τ is the conductivity for each second of that one time. A mean S is tr(σS)/tr σ, in which each direction counts by its conductivity, so off-diagonal terms can put it outside the three entries shown. The second model's rate can turn the sign of S, which is that model's doing and no prediction. Where heat excites about as many carriers as the doping gives, electrons and holes cancel in S, which then hangs on the gap and on the ratio of their times.

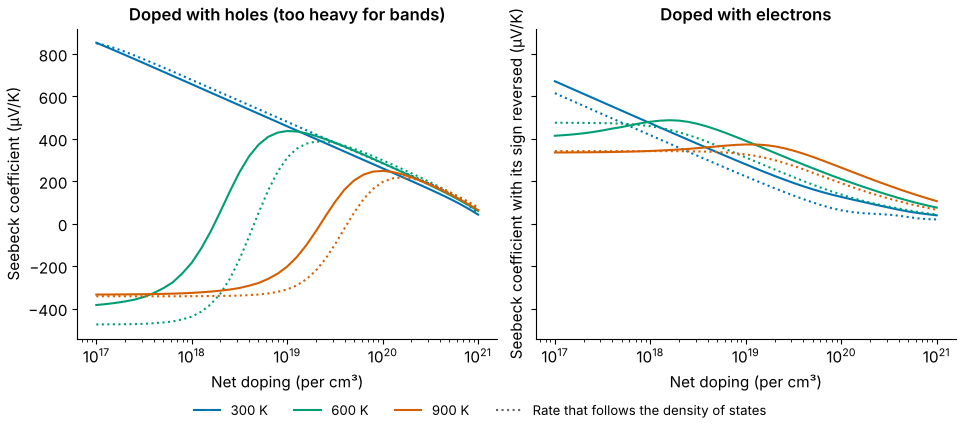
The Seebeck coefficient of Ba5VSe4N2 (S1) from its bands alone, for grains side by side. Solid lines give every carrier the same time between collisions, and dotted ones a rate of scattering in proportion to the density of states. Where the carriers are too heavy for bands, the values are only formal.

With holes, which are too heavy for band transport, so that these are formal values, BoltzTraP2's sums give the following, with S in μV/K:

| T (K) | Net doping per cm³ | Fermi level into the band (eV) | S xx | S yy | S zz | Mean S | Mean S in the second model | σ/τ (S/(m s)) |
| --- | --- | --- | --- | --- | --- | --- | --- | --- |
| 300 | 10¹⁷ | −0.208 | +825 | +857 | +676 | +853 | +851 | 6.37×10¹⁴ |
| 300 | 3×10¹⁷ | −0.179 | +742 | +763 | +676 | +761 | +779 | 1.91×10¹⁵ |
| 300 | 10¹⁸ | −0.148 | +639 | +660 | +583 | +657 | +678 | 6.36×10¹⁵ |
| 300 | 3×10¹⁸ | −0.120 | +545 | +565 | +490 | +563 | +583 | 1.91×10¹⁶ |
| 300 | 10¹⁹ | −0.088 | +441 | +461 | +386 | +459 | +480 | 6.35×10¹⁶ |
| 300 | 3×10¹⁹ | −0.059 | +346 | +367 | +291 | +364 | +386 | 1.90×10¹⁷ |
| 300 | 10²⁰ | −0.025 | +242 | +263 | +186 | +261 | +285 | 6.24×10¹⁷ |
| 300 | 3×10²⁰ | +0.011 | +148 | +167 | +90 | +165 | +192 | 1.82×10¹⁸ |
| 300 | 10²¹ | +0.088 | +81 | +40 | +27 | +43 | +49 | 5.59×10¹⁸ |
| 600 | 10¹⁷ | −0.335 | −551 | −170 | −573 | −383 | −475 | 2.94×10¹⁶ |
| 600 | 3×10¹⁷ | −0.329 | −549 | −111 | −583 | −349 | −472 | 2.73×10¹⁶ |
| 600 | 10¹⁸ | −0.310 | −512 | +106 | −609 | −184 | −438 | 2.31×10¹⁶ |
| 600 | 3×10¹⁸ | −0.270 | −250 | +411 | −632 | +225 | −191 | 2.47×10¹⁶ |
| 600 | 10¹⁹ | −0.210 | +299 | +464 | −399 | +437 | +311 | 5.81×10¹⁶ |
| 600 | 3×10¹⁹ | −0.153 | +387 | +387 | +101 | +385 | +382 | 1.67×10¹⁷ |
| 600 | 10²⁰ | −0.087 | +309 | +283 | +213 | +285 | +299 | 5.49×10¹⁷ |
| 600 | 3×10²⁰ | −0.021 | +219 | +183 | +142 | +186 | +200 | 1.60×10¹⁸ |
| 600 | 10²¹ | +0.087 | +122 | +52 | +46 | +60 | +69 | 4.52×10¹⁸ |
| 900 | 10¹⁷ | −0.353 | −426 | −227 | −433 | −334 | −342 | 2.99×10¹⁷ |
| 900 | 3×10¹⁷ | −0.352 | −426 | −223 | −433 | −332 | −342 | 2.96×10¹⁷ |
| 900 | 10¹⁸ | −0.349 | −426 | −211 | −437 | −326 | −342 | 2.88×10¹⁷ |
| 900 | 3×10¹⁸ | −0.340 | −426 | −172 | −446 | −305 | −339 | 2.67×10¹⁷ |
| 900 | 10¹⁹ | −0.310 | −406 | −24 | −474 | −202 | −310 | 2.21×10¹⁷ |
| 900 | 3×10¹⁹ | −0.250 | −224 | +221 | −514 | +88 | −114 | 2.22×10¹⁷ |
| 900 | 10²⁰ | −0.158 | +174 | +267 | −400 | +249 | +197 | 4.92×10¹⁷ |
| 900 | 3×10²⁰ | −0.062 | +216 | +184 | −40 | +187 | +191 | 1.36×10¹⁸ |
| 900 | 10²¹ | +0.079 | +116 | +56 | +34 | +64 | +77 | 3.67×10¹⁸ |

With four different tenths of the k-points left out of the fit, the mean S at 300 K and 10¹⁹ holes per cm³ is +458.5, +459.7, +459.5 and +458.8.

With electrons, BoltzTraP2's sums give the following, with S in μV/K:

| T (K) | Net doping per cm³ | Fermi level into the band (eV) | S xx | S yy | S zz | Mean S | Mean S in the second model | σ/τ (S/(m s)) |
| --- | --- | --- | --- | --- | --- | --- | --- | --- |
| 300 | 10¹⁷ | −0.137 | −681 | −696 | −660 | −671 | −615 | 2.99×10¹⁵ |
| 300 | 3×10¹⁷ | −0.108 | −586 | −602 | −565 | −577 | −520 | 8.98×10¹⁵ |
| 300 | 10¹⁸ | −0.077 | −483 | −499 | −462 | −473 | −417 | 2.99×10¹⁶ |
| 300 | 3×10¹⁸ | −0.047 | −389 | −405 | −368 | −380 | −323 | 8.99×10¹⁶ |
| 300 | 10¹⁹ | −0.013 | −287 | −304 | −267 | −280 | −223 | 3.00×10¹⁷ |
| 300 | 3×10¹⁹ | +0.025 | −200 | −218 | −180 | −196 | −136 | 9.05×10¹⁷ |
| 300 | 10²⁰ | +0.085 | −126 | −142 | −104 | −126 | −63 | 3.06×10¹⁸ |
| 300 | 3×10²⁰ | +0.166 | −75 | −87 | −62 | −78 | −43 | 9.25×10¹⁸ |
| 300 | 10²¹ | +0.319 | −37 | −46 | −24 | −39 | −20 | 2.89×10¹⁹ |
| 600 | 10¹⁷ | −0.217 | −553 | −229 | −565 | −414 | −476 | 3.19×10¹⁶ |
| 600 | 3×10¹⁷ | −0.211 | −552 | −280 | −555 | −438 | −474 | 3.48×10¹⁶ |
| 600 | 10¹⁸ | −0.191 | −537 | −401 | −524 | −481 | −459 | 4.78×10¹⁶ |
| 600 | 3×10¹⁸ | −0.151 | −484 | −472 | −459 | −472 | −406 | 9.89×10¹⁶ |
| 600 | 10¹⁹ | −0.090 | −390 | −413 | −362 | −390 | −312 | 3.06×10¹⁷ |
| 600 | 3×10¹⁹ | −0.028 | −299 | −325 | −272 | −302 | −223 | 9.11×10¹⁷ |
| 600 | 10²⁰ | +0.051 | −206 | −230 | −182 | −210 | −137 | 3.04×10¹⁸ |
| 600 | 3×10²⁰ | +0.147 | −132 | −153 | −114 | −138 | −82 | 9.06×10¹⁸ |
| 600 | 10²¹ | +0.310 | −72 | −86 | −52 | −76 | −43 | 2.86×10¹⁹ |
| 900 | 10¹⁷ | −0.205 | −426 | −230 | −432 | −336 | −342 | 3.01×10¹⁷ |
| 900 | 3×10¹⁷ | −0.204 | −425 | −233 | −431 | −337 | −342 | 3.04×10¹⁷ |
| 900 | 10¹⁸ | −0.201 | −425 | −245 | −427 | −343 | −342 | 3.13×10¹⁷ |
| 900 | 3×10¹⁸ | −0.192 | −422 | −275 | −418 | −355 | −341 | 3.42×10¹⁷ |
| 900 | 10¹⁹ | −0.162 | −404 | −339 | −387 | −373 | −327 | 4.70×10¹⁷ |
| 900 | 3×10¹⁹ | −0.099 | −349 | −355 | −324 | −347 | −276 | 9.73×10¹⁷ |
| 900 | 10²⁰ | +0.001 | −259 | −283 | −232 | −264 | −191 | 3.00×10¹⁸ |
| 900 | 3×10²⁰ | +0.116 | −177 | −199 | −153 | −183 | −121 | 8.84×10¹⁸ |
| 900 | 10²¹ | +0.295 | −102 | −116 | −80 | −106 | −66 | 2.81×10¹⁹ |

With four different tenths of the k-points left out of the fit, the mean S at 300 K and 10¹⁹ electrons per cm³ is −273.8, −279.0, −279.5 and −276.2.

### Limits

The error bar on a Seebeck coefficient from the bands alone is its largest change when a tenth of the k-points is left out of the fit. That covers the sampling alone, and not the functional or the model. Two of the holes' bands meet within 0.1 eV of the edge. The series rounds such a crossing, which can move the mass by more than its error bar. Spin–orbit coupling is left out of S1, though heavy elements make up much of a band edge in the run that relaxed the cell, so that side's mass is uncertain. U − J is 1.8 eV on V d, as fixed by matching HSE06's moment in this compound. The moments were started parallel, as in the lowest of the calculated orders, and the cell ended with 2.0 μB. That state is kept at every temperature. That parts the two spins' edges by over 1.2 eV for holes and 63 meV for electrons. Once heat disorders the moments both spins would count alike, which can double a band's effective density of states and add up to (k/e) ln 2 to the size of its Seebeck coefficient. Any open shell's filling is the one in which the run settled, and wasn't compared with others. No power factor is given. Moments that heat has disordered would scatter the carriers and change their bands, which this calculation leaves out. The holes are so heavy that they may hop, and the Seebeck coefficient of a band then doesn't apply. The bands are taken as rigid, and as they are at 0 K. Whether the crystal can be doped so far, or survives these temperatures, isn't decided here.
